# The Hubbard U: Eu3Nb4CrO16, polymorph S1

The nominal charges in Eu3Nb4CrO16 are Eu +3, Nb +5, Cr +3 and O -2.

Semilocal functionals spread the electrons of a partly filled d or f shell too far, because each electron partly repels itself. DFT+U adds a penalty on fractional occupations of that shell, and its strength U has to come from somewhere. Here it is calculated in VASP 6.6.1 with r²SCAN.

The structure is polymorph S1. These are its lattice vectors in Å, and its atoms with their fractional coordinates:

```
   0.4287    0.0000   -5.2283
   0.0000   -5.5386    0.0000
 -19.9329    0.0000    0.0000
1 O 0.5061 0.0605 0.3107
2 O 0.5165 0.9395 0.4301
3 O 0.9939 0.0605 0.6893
4 O 0.9835 0.9395 0.5699
5 O 0.9032 0.5866 0.4337
6 O 0.1191 0.4137 0.3072
7 O 0.5968 0.5866 0.5663
8 O 0.3809 0.4137 0.6928
9 O 0.0165 0.0605 0.4301
10 O 0.0061 0.9395 0.3107
11 O 0.4835 0.0605 0.5699
12 O 0.4939 0.9395 0.6893
13 O 0.0969 0.4134 0.5663
14 O 0.8809 0.5863 0.6928
15 O 0.4032 0.4134 0.4337
16 O 0.6191 0.5863 0.3072
17 O 0.4544 0.0617 0.8279
18 O 0.3865 0.8732 0.9364
19 O 0.0456 0.0617 0.1721
20 O 0.1135 0.8732 0.0636
21 O 0.9065 0.6203 0.9485
22 O 0.0856 0.4086 0.8243
23 O 0.5935 0.6203 0.0515
24 O 0.4144 0.4086 0.1757
25 O 0.8865 0.1268 0.9364
26 O 0.9544 0.9383 0.8279
27 O 0.6135 0.1268 0.0636
28 O 0.5456 0.9383 0.1721
29 O 0.0935 0.3797 0.0515
30 O 0.9144 0.5914 0.1757
31 O 0.4065 0.3797 0.9485
32 O 0.5856 0.5914 0.8243
33 Cr 0.7500 0.3548 0.0000
34 Cr 0.2500 0.6452 0.0000
35 Nb 0.2387 0.1967 0.6295
36 Nb 0.7387 0.8033 0.6295
37 Nb 0.2613 0.1967 0.3705
38 Nb 0.7613 0.8033 0.3705
39 Nb 0.3045 0.1838 0.1120
40 Nb 0.8045 0.8162 0.1120
41 Nb 0.1955 0.1838 0.8880
42 Nb 0.6955 0.8162 0.8880
43 Eu 0.7500 0.2594 0.5000
44 Eu 0.2269 0.7402 0.7590
45 Eu 0.2500 0.7406 0.5000
46 Eu 0.7269 0.2598 0.7590
47 Eu 0.2731 0.7402 0.2410
48 Eu 0.7731 0.2598 0.2410
```

## The U that matches a hybrid functional

A hybrid functional removes part of the same self-interaction error as a U does, with no parameter for each element. So one way to fix U is to ask at which value r²SCAN+U leaves the same moment on the open shell as HSE06 does. That moment measures how far the shell's electrons are shared with its neighbours. All these runs have the cell of 48 atoms, a 3×2×1 k-mesh and a cutoff of 500 eV, so that they can be compared directly. The U has Dudarev's form, in which it stands for U − J, and is the same on every open shell. Every run starts from the orbitals at U = 4 eV, directly or through its neighbours in U, and is restarted if it doesn't settle, sometimes from free atoms. The inputs shown are excerpts, and the cycles shown are the last start's last. HSE06 has PRECFOCK = Fast. In the tables of moments, ion 33 is Cr, ion 34 is Cr, ion 43 is Eu, ion 44 is Eu, ion 45 is Eu, ion 46 is Eu, ion 47 is Eu, ion 48 is Eu.

### r²SCAN+U at U = 0 eV

```
DAV:  23    -0.819568875960E+03    0.11320E-03   -0.22647E-04  8570   0.706E-02    0.132E+00
DAV:  24    -0.819568874887E+03    0.10731E-05   -0.30807E-05  5660   0.239E-02
   1 F= -.81956887E+03 E0= -.81956722E+03  d E =-.331674E-02  mag=    42.0000

 magnetization (x)
# of ion       s       p       d       f       tot
   33        0.011   0.015   2.596   0.000   2.622
   34        0.011   0.015   2.596   0.000   2.622
   43       -0.032  -0.189   0.028   5.907   5.714
   44       -0.032  -0.189   0.028   5.916   5.724
   45       -0.032  -0.189   0.028   5.907   5.714
   46       -0.032  -0.189   0.028   5.916   5.724
   47       -0.032  -0.189   0.028   5.916   5.724
   48       -0.032  -0.189   0.028   5.916   5.724
```

| Spin | Highest filled level (eV) | Lowest empty level (eV) |
| --- | --- | --- |
| 1 | 6.1522 | 6.1958 |
| 2 | 5.1741 | 8.4488 |

The gap is 6.1958 − (6.1522) = 0.0436 eV.

### r²SCAN+U at U = 2 eV

```
DAV:  16    -0.816008380913E+03   -0.16152E-03   -0.25016E-03  8740   0.198E-01    0.130E+00
DAV:  17    -0.816008381385E+03   -0.47244E-06   -0.34565E-04  6760   0.100E-01
   1 F= -.81600838E+03 E0= -.81600838E+03  d E =-.212399E-12  mag=    42.0000

 magnetization (x)
# of ion       s       p       d       f       tot
   33        0.011   0.015   2.677   0.000   2.703
   34        0.011   0.015   2.677   0.000   2.703
   43       -0.033  -0.188   0.029   5.888   5.696
   44       -0.032  -0.188   0.029   5.888   5.697
   45       -0.033  -0.188   0.029   5.888   5.696
   46       -0.032  -0.188   0.029   5.888   5.697
   47       -0.032  -0.188   0.029   5.888   5.697
   48       -0.032  -0.188   0.029   5.888   5.697
```

| Spin | Highest filled level (eV) | Lowest empty level (eV) |
| --- | --- | --- |
| 1 | 5.7755 | 6.6641 |
| 2 | 5.1428 | 8.6942 |

The gap is 6.6641 − (5.7755) = 0.8886 eV.

### r²SCAN+U at U = 4 eV

```
ENCUT = 500
LASPH = True
LMAXMIX = 6
EDIFF = 4.8e-05
ISMEAR = 0
SIGMA = 0.03
ISPIN = 2
LDAU = True
LDAUTYPE = 2
LDAUL = -1 2 -1 3
LDAUU = 0 4 0 4
LDAUJ = 0 0 0 0
METAGGA = R2SCAN
ISTART = 1
ICHARG = 0
```

```
DAV:   4    -0.812911021809E+03    0.16076E-05   -0.24825E-05  4310   0.446E-02    0.204E-02
DAV:   5    -0.812911023677E+03   -0.18680E-05   -0.17678E-05  3920   0.299E-02
   1 F= -.81291102E+03 E0= -.81291102E+03  d E =-.357146E-25  mag=    42.0000

 magnetization (x)
# of ion       s       p       d       f       tot
   33        0.011   0.015   2.713   0.001   2.740
   34        0.011   0.015   2.713   0.001   2.740
   43       -0.032  -0.188   0.029   5.885   5.693
   44       -0.032  -0.188   0.029   5.884   5.693
   45       -0.032  -0.188   0.029   5.885   5.693
   46       -0.032  -0.188   0.029   5.884   5.693
   47       -0.032  -0.188   0.029   5.884   5.693
   48       -0.032  -0.188   0.029   5.884   5.693
```

| Spin | Highest filled level (eV) | Lowest empty level (eV) |
| --- | --- | --- |
| 1 | 5.3718 | 7.3884 |
| 2 | 5.1774 | 8.7948 |

The gap is 7.3884 − (5.3718) = 2.0166 eV.

### r²SCAN+U at U = 6 eV

```
DAV:  10    -0.810154814081E+03   -0.97439E-04   -0.29713E-04  6270   0.760E-02    0.927E-01
DAV:  11    -0.810154816600E+03   -0.25192E-05   -0.40287E-05  4150   0.633E-02
   1 F= -.81015482E+03 E0= -.81015482E+03  d E =-.174972E-46  mag=    42.0000

 magnetization (x)
# of ion       s       p       d       f       tot
   33        0.011   0.015   2.740   0.001   2.767
   34        0.011   0.015   2.740   0.001   2.767
   43       -0.032  -0.187   0.029   5.888   5.698
   44       -0.032  -0.187   0.029   5.888   5.698
   45       -0.032  -0.187   0.029   5.888   5.698
   46       -0.032  -0.187   0.029   5.888   5.698
   47       -0.032  -0.187   0.029   5.888   5.698
   48       -0.032  -0.187   0.029   5.888   5.698
```

| Spin | Highest filled level (eV) | Lowest empty level (eV) |
| --- | --- | --- |
| 1 | 5.2323 | 8.1683 |
| 2 | 5.2007 | 8.8783 |

The gap is 8.1683 − (5.2323) = 2.9360 eV.

### r²SCAN+U at U = 8 eV

```
DAV:  10    -0.807676131680E+03   -0.10663E-03   -0.32214E-04  6350   0.708E-02    0.968E-01
DAV:  11    -0.807676137840E+03   -0.61593E-05   -0.60138E-05  4330   0.426E-02
   1 F= -.80767614E+03 E0= -.80767614E+03  d E =-.395930E-38  mag=    42.0000

 magnetization (x)
# of ion       s       p       d       f       tot
   33        0.011   0.016   2.761   0.001   2.788
   34        0.011   0.016   2.761   0.001   2.788
   43       -0.032  -0.186   0.029   5.894   5.706
   44       -0.031  -0.186   0.029   5.894   5.706
   45       -0.032  -0.186   0.029   5.894   5.706
   46       -0.031  -0.186   0.029   5.894   5.706
   47       -0.031  -0.186   0.029   5.894   5.706
   48       -0.031  -0.186   0.029   5.894   5.706
```

| Spin | Highest filled level (eV) | Lowest empty level (eV) |
| --- | --- | --- |
| 1 | 5.2410 | 8.6963 |
| 2 | 5.2184 | 8.9481 |

The gap is 8.6963 − (5.2410) = 3.4553 eV.

### r²SCAN+U at U = 10 eV

```
DAV:  13    -0.805433743346E+03   -0.93038E-04   -0.80546E-05  4550   0.650E-02    0.441E-01
DAV:  14    -0.805433767091E+03   -0.23746E-04   -0.56843E-05  4120   0.455E-02
   1 F= -.80543377E+03 E0= -.80543377E+03  d E =-.524488E-12  mag=    42.0000

 magnetization (x)
# of ion       s       p       d       f       tot
   33        0.011   0.016   2.777   0.001   2.804
   34        0.011   0.016   2.777   0.001   2.804
   43       -0.032  -0.185   0.029   5.902   5.715
   44       -0.032  -0.185   0.029   5.902   5.715
   45       -0.032  -0.185   0.029   5.902   5.715
   46       -0.032  -0.185   0.029   5.902   5.715
   47       -0.032  -0.185   0.029   5.902   5.715
   48       -0.032  -0.185   0.029   5.902   5.715
```

| Spin | Highest filled level (eV) | Lowest empty level (eV) |
| --- | --- | --- |
| 1 | 5.2583 | 8.8234 |
| 2 | 5.2427 | 9.0035 |

The gap is 8.8234 − (5.2583) = 3.5651 eV.

### HSE06

```
ENCUT = 500
LASPH = True
LMAXMIX = 6
EDIFF = 0.000192
ISMEAR = 0
SIGMA = 0.03
ISPIN = 2
GGA = PE
LHFCALC = True
HFSCREEN = 0.20787
PRECFOCK = Fast
ISTART = 1
ICHARG = 0
```

```
DAV:   4    -0.630031789047E+03    0.11735E-03   -0.80800E-05  3360   0.947E-02    0.284E-01
DAV:   5    -0.630031705910E+03    0.83137E-04   -0.79233E-05  2992   0.844E-02
   1 F= -.63003171E+03 E0= -.63003171E+03  d E =-.844718E-57  mag=    42.0000

 magnetization (x)
# of ion       s       p       d       f       tot
   33        0.009   0.015   2.683   0.001   2.708
   34        0.009   0.015   2.683   0.001   2.708
   43        0.004  -0.059   0.024   5.865   5.834
   44        0.004  -0.059   0.024   5.865   5.834
   45        0.004  -0.059   0.024   5.865   5.834
   46        0.004  -0.059   0.024   5.865   5.834
   47        0.004  -0.059   0.024   5.865   5.834
   48        0.004  -0.059   0.024   5.865   5.834
```

| Spin | Highest filled level (eV) | Lowest empty level (eV) |
| --- | --- | --- |
| 1 | 5.1691 | 7.9052 |
| 2 | 4.4224 | 9.0952 |

The gap is 7.9052 − (5.1691) = 2.7361 eV.

### Matching

The gap matches HSE06's at U = 4 + 2 × (2.7361 − 2.0166) / (2.9360 − 2.0166) = 5.57 eV. Between those runs, 0.1 eV of gap is worth 0.22 eV of U.

The gap reaches half of HSE06's at U = 2 + 2 × (1.3680 − 0.8886) / (2.0166 − 0.8886) = 2.85 eV. No shell that gets a U is given a lower one, so that the crystal stays clearly an insulator, as it is in HSE06.

Cr's mean moment is 2.6830 μB in HSE06, and 2.6770 and 2.7130 at U = 2 and 4 eV. So U = 2 + 2 × (2.6830 − 2.6770) / (2.7130 − 2.6770) = 2.33 eV. Atom by atom the same working gives 2.33, 2.33, and those that match have a standard deviation of 0.00 eV. The moment changes by 0.0180 μB per eV there, so its last printed digit is worth 0.06 eV. In quadrature these give ± 0.06 eV, which is numerical only.

No U of the scan gives Eu the moment that it has in HSE06.

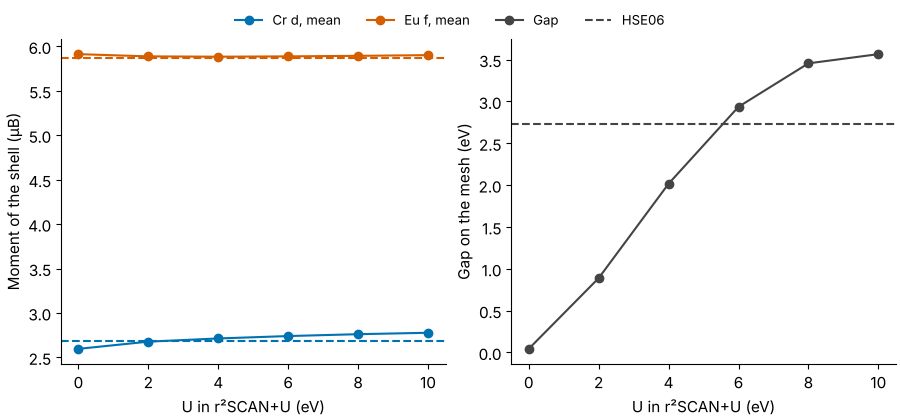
The open shell's moment (left) and the gap (right) in r²SCAN+U against U. The dashed lines are HSE06's values on the same cell and k-mesh.

## The U that is adopted

All of this crystal's polymorphs share one U for each element, so that their results can be compared. It was fixed on polymorph S1, and is rounded to 0.1 eV. Cr takes the lowest U that gives half of HSE06's gap, which by convention is the least that a shell is given. Eu takes the U that matches HSE06's gap, since an f shell bonds little, and its U mainly places its levels.

| Element | U (eV) | Fixed by |
| --- | --- | --- |
| Cr | 2.9 | half of HSE06's gap |
| Eu | 5.6 | HSE06's gap |

## Wall times of this state's runs

```
VASP, r²SCAN+U at U = 4 eV, begun from free atoms: 48 atoms, 3×2×1 k-mesh, 4059 s with any restarts, on 60 CPU cores (Intel(R) Xeon(R) Processor)
VASP, r²SCAN+U at U = 2 eV, begun from another U's orbitals: 48 atoms, 3×2×1 k-mesh, 204 s with any restarts, on 60 CPU cores (Intel(R) Xeon(R) Processor)
VASP, r²SCAN+U at U = 0 eV, begun from another U's orbitals: 48 atoms, 3×2×1 k-mesh, 488 s with any restarts, on 60 CPU cores (Intel(R) Xeon(R) Processor)
VASP, r²SCAN+U at U = 6 eV, begun from another U's orbitals: 48 atoms, 3×2×1 k-mesh, 133 s with any restarts, on 60 CPU cores (Intel(R) Xeon(R) Processor)
VASP, r²SCAN+U at U = 8 eV, begun from another U's orbitals: 48 atoms, 3×2×1 k-mesh, 132 s with any restarts, on 60 CPU cores (Intel(R) Xeon(R) Processor)
VASP, r²SCAN+U at U = 10 eV, begun from another U's orbitals: 48 atoms, 3×2×1 k-mesh, 182 s with any restarts, on 60 CPU cores (Intel(R) Xeon(R) Processor)
VASP, HSE06, begun from r²SCAN+U's orbitals: 48 atoms, 3×2×1 k-mesh, 7101 s with any restarts, on 48 CPU cores (Intel(R) Xeon(R) Processor)
```

## Limits

The open shells' moments start parallel. That need not be the lowest spin order, so gaps in another order or on another k-mesh will differ. There is no spin–orbit coupling, and the atoms are held where the learned potential put them. The runs leave out rVV10. A U belongs to the projectors on which it acts, here those of VASP's Cr_sv_GW, Eu_h, and doesn't carry over to another code or another PAW file. The scan gives the same U to every open shell, so its gaps answer to those shells together. No U of the scan gives Eu the moment that it has in HSE06. The gap reaches half of HSE06's only at U = 2.9 eV, above the U that matches Cr's moment. The linear response of Cr (atom 33) in 48 atoms has no result, as its electrons didn't settle. The linear response of Eu (atom 48) in 48 atoms has no result, as its electrons didn't settle. Eu's moment doesn't fix its U, so by convention it takes the common U at which the gap matches. The scan doesn't tell how much each shell's U adds to that gap. Cr's U is the one at which the scan that fixed it, on polymorph S1, reaches half of HSE06's gap with one U on the shells. In another state, or beside another shell's higher U, the gap may differ.
